# Thermal expansion and heat capacity: Na5SbO, polymorph S1

The nominal charges in Na5SbO are Na +1, Sb -3 and O -2.

The phonons here are calculated in the learned interatomic potential that was used for the structure search.

A harmonic crystal doesn't expand. A real one does because its frequencies change with strain, so that straining it can lower the phonons' free energy at the cost of some elastic energy. Two routes are taken. The first expands to first order about the static structure, which gives every direction. The second finds the least of the free energy over several volumes, which also gives the bulk modulus against temperature, but it keeps the static shape of the cell at each volume. Neither includes the change of frequency that the phonons' own amplitudes bring.

## Polymorph S1

The structure (Pnma, 28 atoms) was taken from DFT and relaxed again in the learned potential, since phonons need a structure at rest in the forces that are used. Its volume went from 21.221 to 21.410 Å³ per atom, a change of 0.9%, and the furthest that an atom moved within the cell was 0.024 Å. The conventional cell is then a = 5.908, b = 6.331 and c = 16.028 Å, with α = 90.0°, β = 90.0° and γ = 90.0°.

The force constants come from moving each of the 28 atoms of the primitive cell by ±0.02 Å along three axes, in a supercell of 252 atoms whose shortest repeat is 18.2 Å. On a mesh of 12×12×4 wave vectors, which avoids Γ, the frequencies reach 11.77 THz and average 5.24 THz. The lowest is 0.28 THz, so none is imaginary.

The mesh's modes are spread as follows, per atom of the crystal. Each mode is divided among the elements by their shares of its kinetic energy.

| Frequency (THz) | All | O | Na | Sb |
| --- | --- | --- | --- | --- |
| 0.00 to 0.39 | 0.0010 | 0.0001 | 0.0004 | 0.0005 |
| 0.39 to 0.78 | 0.0053 | 0.0003 | 0.0024 | 0.0026 |
| 0.78 to 1.18 | 0.0190 | 0.0009 | 0.0092 | 0.0088 |
| 1.18 to 1.57 | 0.0661 | 0.0021 | 0.0367 | 0.0273 |
| 1.57 to 1.96 | 0.1138 | 0.0028 | 0.0579 | 0.0532 |
| 1.96 to 2.35 | 0.2214 | 0.0038 | 0.1034 | 0.1142 |
| 2.35 to 2.75 | 0.2139 | 0.0036 | 0.0918 | 0.1185 |
| 2.75 to 3.14 | 0.1696 | 0.0040 | 0.1224 | 0.0433 |
| 3.14 to 3.53 | 0.1787 | 0.0060 | 0.1481 | 0.0246 |
| 3.53 to 3.92 | 0.1907 | 0.0075 | 0.1631 | 0.0201 |
| 3.92 to 4.31 | 0.1657 | 0.0060 | 0.1537 | 0.0059 |
| 4.31 to 4.71 | 0.1407 | 0.0036 | 0.1342 | 0.0029 |
| 4.71 to 5.10 | 0.1293 | 0.0034 | 0.1241 | 0.0019 |
| 5.10 to 5.49 | 0.1076 | 0.0038 | 0.1028 | 0.0010 |
| 5.49 to 5.88 | 0.1003 | 0.0036 | 0.0960 | 0.0007 |
| 5.88 to 6.28 | 0.1597 | 0.0059 | 0.1531 | 0.0007 |
| 6.28 to 6.67 | 0.1856 | 0.0054 | 0.1796 | 0.0006 |
| 6.67 to 7.06 | 0.1873 | 0.0077 | 0.1789 | 0.0006 |
| 7.06 to 7.45 | 0.0691 | 0.0044 | 0.0646 | 0.0001 |
| 7.45 to 7.84 | 0.0904 | 0.0113 | 0.0788 | 0.0003 |
| 7.84 to 8.24 | 0.0450 | 0.0045 | 0.0404 | 0.0001 |
| 8.24 to 8.63 | 0.0117 | 0.0011 | 0.0106 | 0.0000 |
| 8.63 to 9.02 | 0.0511 | 0.0337 | 0.0173 | 0.0001 |
| 9.02 to 9.41 | 0.0811 | 0.0608 | 0.0201 | 0.0002 |
| 9.41 to 9.81 | 0.0100 | 0.0072 | 0.0028 | 0.0000 |
| 9.81 to 10.20 | 0.0139 | 0.0112 | 0.0027 | 0.0000 |
| 10.20 to 10.59 | 0.0828 | 0.0683 | 0.0144 | 0.0001 |
| 10.59 to 10.98 | 0.1094 | 0.0907 | 0.0186 | 0.0001 |
| 10.98 to 11.37 | 0.0606 | 0.0496 | 0.0110 | 0.0001 |
| 11.37 to 11.77 | 0.0190 | 0.0153 | 0.0037 | 0.0000 |

### Heat capacity and entropy

With x = hν/kT, a mode adds k·x²eˣ/(eˣ − 1)² to the heat capacity, k[x/(eˣ − 1) − ln(1 − e⁻ˣ)] to the entropy, and hν/2 + kT ln(1 − e⁻ˣ) to the free energy. These are averaged over the mesh, and given per atom. The mean square frequency is 34.69 THz², which corresponds to a Debye temperature of (h/k)·√(5⟨ν²⟩/3) = 365 K.

| T (K) | Free energy (meV) | Energy (meV) | Entropy (k) | Cv (k) | Cv (J/(g K)) |
| --- | --- | --- | --- | --- | --- |
| 0 | 32.49 | 32.49 | 0.0000 | 0.0000 | 0.0000 |
| 30 | 32.40 | 32.77 | 0.1437 | 0.3772 | 0.0869 |
| 40 | 32.21 | 33.21 | 0.2883 | 0.6418 | 0.1478 |
| 50 | 31.89 | 33.87 | 0.4596 | 0.9001 | 0.2073 |
| 75 | 30.40 | 36.43 | 0.9339 | 1.4516 | 0.3343 |
| 100 | 27.87 | 40.02 | 1.4099 | 1.8542 | 0.4270 |
| 125 | 24.34 | 44.34 | 1.8560 | 2.1373 | 0.4922 |
| 150 | 19.90 | 49.17 | 2.2643 | 2.3361 | 0.5380 |
| 200 | 8.57 | 59.81 | 2.9736 | 2.5808 | 0.5944 |
| 250 | −5.56 | 71.25 | 3.5653 | 2.7154 | 0.6254 |
| 300 | −22.03 | 83.14 | 4.0680 | 2.7956 | 0.6438 |
| 350 | −40.52 | 95.30 | 4.5031 | 2.8466 | 0.6556 |
| 400 | −60.76 | 107.64 | 4.8856 | 2.8809 | 0.6635 |
| 450 | −82.56 | 120.11 | 5.2264 | 2.9050 | 0.6690 |
| 500 | −105.75 | 132.67 | 5.5334 | 2.9225 | 0.6731 |
| 600 | −155.80 | 157.96 | 6.0685 | 2.9457 | 0.6784 |
| 700 | −210.11 | 183.41 | 6.5237 | 2.9599 | 0.6817 |
| 800 | −268.07 | 208.96 | 6.9196 | 2.9692 | 0.6838 |
| 900 | −329.23 | 234.57 | 7.2697 | 2.9756 | 0.6853 |
| 1000 | −393.25 | 260.24 | 7.5834 | 2.9802 | 0.6864 |

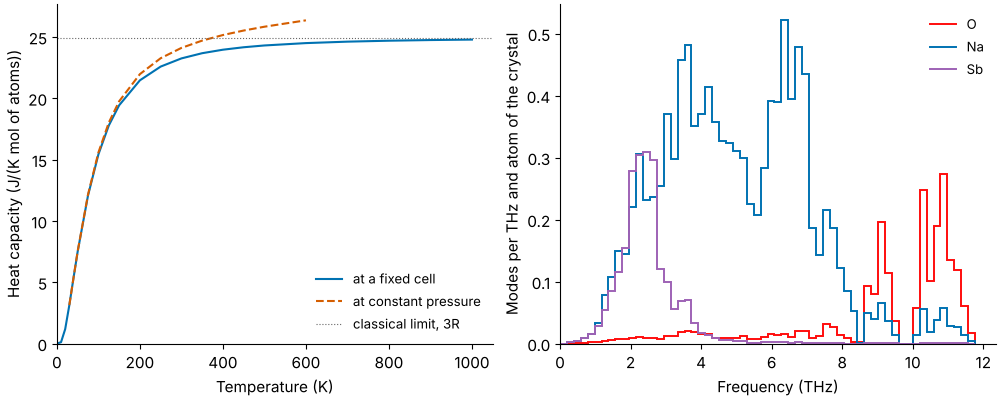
The lattice's heat capacity in S1 (left), and the density of the phonons from which it comes, divided among the elements by their shares of each mode's kinetic energy (right). The curve at constant pressure ends before the strain from warming passes 1.7% in the mean or 3% in one direction.

### Stiffness

The cell was strained by ±0.6% in each of the six Voigt directions, with shears as engineering strains, and its atoms were relaxed each time. x, y and z are the Cartesian axes in which the conventional cell's unit vectors are a = (1.000, 0.000, 0.000), b = (0.000, 1.000, 0.000), c = (0.000, 0.000, 1.000). Stresses are in GPa, and positive in tension.

| Strain | xx | yy | zz | yz | xz | xy | Energy (meV/atom) | Largest shift (Å) |
| --- | --- | --- | --- | --- | --- | --- | --- | --- |
| +xx | 0.245 | 0.087 | 0.074 | 0.000 | 0.000 | 0.000 | 0.099 | 0.017 |
| −xx | −0.254 | −0.092 | −0.076 | 0.000 | 0.000 | 0.000 | 0.102 | 0.017 |
| +yy | 0.086 | 0.347 | 0.076 | 0.000 | 0.000 | 0.000 | 0.140 | 0.005 |
| −yy | −0.094 | −0.363 | −0.078 | 0.000 | 0.000 | 0.000 | 0.144 | 0.005 |
| +zz | 0.074 | 0.075 | 0.340 | 0.000 | 0.000 | 0.000 | 0.137 | 0.007 |
| −zz | −0.076 | −0.078 | −0.349 | 0.000 | 0.000 | 0.000 | 0.139 | 0.007 |
| +yz | −0.001 | 0.000 | −0.001 | 0.118 | 0.000 | 0.000 | 0.047 | 0.005 |
| −yz | −0.001 | 0.000 | −0.001 | −0.118 | 0.000 | 0.000 | 0.047 | 0.005 |
| +xz | 0.001 | 0.000 | −0.001 | 0.000 | 0.101 | 0.000 | 0.041 | 0.010 |
| −xz | 0.001 | 0.000 | −0.001 | 0.000 | −0.101 | 0.000 | 0.041 | 0.010 |
| +xy | −0.002 | −0.002 | 0.000 | 0.000 | 0.000 | 0.116 | 0.047 | 0.007 |
| −xy | −0.002 | −0.002 | 0.000 | 0.000 | 0.000 | −0.116 | 0.047 | 0.007 |

Each column of the stiffness is the difference between two such stresses over 0.012. So C₁₁ = (0.245 − (−0.254))/0.012 = 41.6 GPa. Making the matrix symmetric and giving it the relaxed structure's symmetry changes no entry by more than 0.1 GPa.

| C (GPa) | xx | yy | zz | yz | xz | xy |
| --- | --- | --- | --- | --- | --- | --- |
| xx | 41.6 | 15.0 | 12.5 | 0.0 | 0.0 | 0.0 |
| yy | 15.0 | 59.1 | 12.8 | 0.0 | 0.0 | 0.0 |
| zz | 12.5 | 12.8 | 57.4 | 0.0 | 0.0 | 0.0 |
| yz | 0.0 | 0.0 | 0.0 | 19.7 | 0.0 | 0.0 |
| xz | 0.0 | 0.0 | 0.0 | 0.0 | 16.8 | 0.0 |
| xy | 0.0 | 0.0 | 0.0 | 0.0 | 0.0 | 19.3 |

Its least eigenvalue is 16.8 GPa, so it resists every strain. Its inverse is the compliance S, and one over the sum of S's upper left nine entries is the static bulk modulus under even pressure, 25.9 GPa.

### Grüneisen parameters

The force constants were calculated again in each of the twelve strained cells. A mode with eigenvector e and angular frequency ω then has γᵢ = −⟨e|∂D/∂εᵢ|e⟩/(2ω²) = −∂ln ω/∂εᵢ, where D is the dynamical matrix, and its volume parameter is the mean of γ along x, y and z. The optical modes at Γ are these. Each tensor is given the relaxed structure's symmetry, since a supercell can have less. Modes within 0.005 THz share their mean. No separate long-range electric term is added to the phonons, so the splitting of longitudinal from transverse optical modes is missing at Γ and rough near it.

| Mode | THz | Mostly | γ xx | γ yy | γ zz | γ volume |
| --- | --- | --- | --- | --- | --- | --- |
| 4 | 1.25 | Na 47% | −1.88 | 0.62 | 3.35 | 0.69 |
| 5 | 1.26 | Na 66% | 3.80 | 1.34 | 3.97 | 3.04 |
| 6 | 1.55 | Na 49% | 1.12 | −0.19 | 2.15 | 1.02 |
| 7 | 1.55 | Sb 70% | 0.57 | 0.84 | 1.42 | 0.94 |
| 8 | 1.67 | Na 98% | 10.23 | −0.35 | 2.51 | 4.13 |
| 9 | 1.83 | Sb 60% | −1.39 | 0.62 | 3.10 | 0.78 |
| 10 | 1.97 | Na 62% | 6.77 | −0.75 | 3.00 | 3.00 |
| 11 | 2.11 | Na 97% | 6.82 | −0.15 | 3.11 | 3.26 |
| 12 | 2.11 | Na 95% | 6.82 | −0.15 | 3.11 | 3.26 |
| 13 | 2.22 | Na 90% | 2.36 | 1.49 | 1.57 | 1.80 |
| 14 | 2.25 | Sb 58% | 0.96 | 0.88 | 3.59 | 1.81 |
| 15 | 2.32 | Sb 78% | 0.77 | 1.18 | 1.71 | 1.22 |
| 16 | 2.39 | Sb 87% | 0.19 | 1.24 | 1.91 | 1.11 |
| 17 | 2.65 | Na 87% | 1.89 | 1.06 | 1.48 | 1.48 |
| 18 | 2.71 | Sb 94% | 0.83 | 0.91 | 2.20 | 1.31 |
| 19 | 2.73 | Na 62% | 0.85 | 1.09 | 3.01 | 1.65 |
| 20 | 2.77 | Sb 51% | 2.29 | 2.16 | 0.63 | 1.70 |
| 21 | 2.88 | Sb 50% | 1.50 | 1.87 | 1.39 | 1.59 |
| 22 | 2.94 | Na 61% | 1.65 | 1.42 | 0.88 | 1.32 |
| 23 | 2.95 | Na 82% | 2.57 | 1.12 | 2.45 | 2.04 |
| 24 | 2.96 | Na 87% | 2.60 | 0.95 | 2.56 | 2.04 |
| 25 | 2.98 | Na 81% | 3.27 | 3.83 | 1.51 | 2.87 |
| 26 | 3.08 | Na 98% | 3.92 | 3.96 | 2.69 | 3.52 |
| 27 | 3.17 | Na 69% | 2.30 | 1.45 | 1.27 | 1.68 |
| 28 | 3.35 | Na 75% | 2.37 | 2.12 | 2.20 | 2.23 |
| 29 | 3.36 | Na 74% | 0.91 | 1.04 | 2.06 | 1.34 |
| 30 | 3.47 | Na 73% | 2.67 | 2.38 | 2.20 | 2.42 |
| 31 | 3.54 | Na 82% | 2.22 | 3.89 | 0.78 | 2.30 |
| 32 | 3.68 | Na 98% | 0.56 | 1.21 | 0.49 | 0.75 |
| 33 | 3.81 | Na 82% | 1.32 | 2.45 | 0.91 | 1.56 |
| 34 | 3.81 | Na 72% | 1.32 | 2.45 | 0.91 | 1.56 |
| 35 | 3.90 | Na 94% | 1.22 | 2.58 | 0.43 | 1.41 |
| 36 | 4.15 | Na 95% | 0.53 | 0.64 | 2.26 | 1.14 |
| 37 | 4.16 | Na 97% | 0.72 | 0.52 | 2.29 | 1.17 |
| 38 | 4.20 | Na 98% | 2.16 | 1.84 | 1.72 | 1.91 |
| 39 | 4.33 | Na 85% | 1.25 | 2.94 | 0.71 | 1.64 |
| 40 | 4.44 | Na 96% | 0.49 | 1.25 | 0.45 | 0.73 |
| 41 | 4.61 | Na 95% | 0.34 | 0.73 | 1.49 | 0.85 |
| 42 | 4.66 | Na 96% | 0.82 | 1.46 | 1.67 | 1.32 |
| 43 | 4.66 | Na 93% | 1.77 | 2.30 | 1.54 | 1.87 |
| 44 | 5.08 | Na 99% | 1.27 | 1.54 | 0.34 | 1.05 |
| 45 | 5.14 | Na 82% | 0.56 | 0.90 | 1.31 | 0.92 |
| 46 | 5.26 | Na 96% | 0.41 | 1.32 | 1.57 | 1.10 |
| 47 | 5.32 | Na 94% | 0.90 | 1.65 | 1.75 | 1.44 |
| 48 | 5.34 | Na 99% | 0.91 | 0.81 | 0.80 | 0.84 |
| 49 | 5.50 | Na 97% | 0.91 | 1.06 | 0.80 | 0.92 |
| 50 | 5.52 | Na 100% | 0.98 | 0.53 | 1.06 | 0.86 |
| 51 | 5.88 | Na 98% | 1.01 | 1.35 | 0.89 | 1.08 |
| 52 | 5.95 | Na 93% | 0.37 | 0.72 | 1.06 | 0.72 |
| 53 | 6.14 | Na 97% | 0.71 | 0.86 | 0.99 | 0.85 |
| 54 | 6.15 | Na 100% | 0.31 | 0.70 | 1.95 | 0.99 |
| 55 | 6.19 | Na 97% | 1.44 | 1.09 | 1.22 | 1.25 |
| 56 | 6.23 | Na 96% | 1.08 | 0.81 | 1.04 | 0.98 |
| 57 | 6.34 | Na 98% | 0.18 | 1.35 | 0.54 | 0.69 |
| 58 | 6.36 | Na 100% | 0.33 | 0.74 | 1.89 | 0.98 |
| 59 | 6.40 | Na 95% | 0.52 | 0.66 | 1.16 | 0.78 |
| 60 | 6.43 | Na 97% | 0.11 | 1.38 | 0.59 | 0.69 |
| 61 | 6.65 | Na 93% | 0.10 | 1.17 | 0.56 | 0.61 |
| 62 | 6.85 | Na 90% | 0.18 | 1.01 | 0.40 | 0.53 |
| 63 | 7.01 | Na 94% | 0.55 | 1.26 | 0.25 | 0.69 |
| 64 | 7.03 | Na 96% | 0.69 | 1.60 | 0.47 | 0.92 |
| 65 | 7.15 | Na 100% | 1.22 | 1.09 | 0.81 | 1.04 |
| 66 | 7.29 | Na 90% | 1.19 | −0.08 | 0.57 | 0.56 |
| 67 | 7.30 | Na 90% | 1.18 | −0.09 | 0.59 | 0.56 |
| 68 | 7.39 | Na 99% | 1.49 | 0.96 | 0.69 | 1.05 |
| 69 | 7.71 | Na 72% | 1.36 | 1.54 | 0.71 | 1.20 |
| 70 | 7.86 | Na 82% | 0.97 | 1.44 | 0.60 | 1.00 |
| 71 | 8.34 | Na 97% | 0.89 | 0.81 | 0.87 | 0.85 |
| 72 | 8.46 | Na 98% | 0.90 | 0.73 | 0.94 | 0.86 |
| 73 | 8.68 | O 62% | 1.31 | 1.17 | 1.18 | 1.22 |
| 74 | 8.71 | O 56% | 1.28 | 1.19 | 1.24 | 1.24 |
| 75 | 9.08 | O 92% | 1.65 | 1.04 | 1.15 | 1.28 |
| 76 | 9.39 | O 93% | 1.27 | 0.88 | 1.12 | 1.09 |
| 77 | 10.11 | O 80% | 0.93 | 1.11 | 1.58 | 1.21 |
| 78 | 10.13 | O 79% | 0.92 | 1.10 | 1.62 | 1.21 |
| 79 | 10.58 | O 85% | 0.78 | 0.87 | 1.39 | 1.01 |
| 80 | 10.60 | O 86% | 0.77 | 0.88 | 1.41 | 1.02 |
| 81 | 10.84 | O 80% | 0.21 | 1.21 | 1.16 | 0.86 |
| 82 | 10.85 | O 78% | 0.16 | 1.19 | 1.11 | 0.82 |
| 83 | 10.97 | O 83% | 0.21 | 1.13 | 1.11 | 0.82 |
| 84 | 11.59 | O 76% | 0.28 | 1.16 | 1.11 | 0.85 |

Over the whole mesh, with the branches numbered by frequency at each wave vector:

| Branch | Range (THz) | Mean γ | Its standard deviation | Heat capacity at 300 K (k) | Mostly |
| --- | --- | --- | --- | --- | --- |
| 1 | 0.28 to 1.77 | 2.47 | 1.48 | 0.996 | Na 53% |
| 2 | 0.35 to 1.85 | 2.09 | 1.42 | 0.996 | Na 52% |
| 3 | 0.51 to 1.91 | 2.26 | 0.96 | 0.995 | Na 54% |
| 4 | 0.98 to 1.98 | 2.12 | 0.92 | 0.994 | Na 51% |
| 5 | 1.10 to 2.06 | 1.78 | 0.58 | 0.993 | Sb 56% |
| 6 | 1.50 to 2.10 | 1.68 | 0.63 | 0.992 | Sb 52% |
| 7 | 1.59 to 2.18 | 1.58 | 0.55 | 0.991 | Sb 51% |
| 8 | 1.68 to 2.22 | 1.64 | 0.53 | 0.991 | Sb 54% |
| 9 | 1.76 to 2.34 | 1.42 | 0.42 | 0.990 | Sb 55% |
| 10 | 1.86 to 2.37 | 1.49 | 0.51 | 0.990 | Sb 55% |
| 11 | 2.10 to 2.41 | 1.63 | 0.54 | 0.989 | Na 52% |
| 12 | 2.11 to 2.45 | 1.73 | 0.66 | 0.989 | Na 55% |
| 13 | 2.13 to 2.59 | 1.68 | 0.51 | 0.988 | Na 51% |
| 14 | 2.21 to 2.61 | 1.46 | 0.36 | 0.987 | Sb 58% |
| 15 | 2.26 to 2.64 | 1.44 | 0.31 | 0.987 | Sb 58% |
| 16 | 2.35 to 2.66 | 1.36 | 0.28 | 0.986 | Sb 60% |
| 17 | 2.56 to 3.11 | 1.45 | 0.30 | 0.985 | Na 51% |
| 18 | 2.59 to 3.12 | 1.48 | 0.32 | 0.984 | Na 50% |
| 19 | 2.63 to 3.17 | 1.52 | 0.28 | 0.983 | Na 65% |
| 20 | 2.65 to 3.19 | 1.55 | 0.35 | 0.983 | Na 66% |
| 21 | 2.71 to 3.38 | 1.98 | 0.46 | 0.981 | Na 81% |
| 22 | 2.77 to 3.40 | 1.88 | 0.43 | 0.980 | Na 77% |
| 23 | 2.94 to 3.45 | 1.82 | 0.32 | 0.979 | Na 78% |
| 24 | 2.97 to 3.47 | 1.82 | 0.22 | 0.979 | Na 78% |
| 25 | 2.99 to 3.64 | 1.77 | 0.40 | 0.977 | Na 84% |
| 26 | 3.06 to 3.67 | 1.85 | 0.46 | 0.976 | Na 85% |
| 27 | 3.11 to 3.69 | 1.68 | 0.32 | 0.975 | Na 84% |
| 28 | 3.36 to 3.70 | 1.75 | 0.34 | 0.974 | Na 83% |
| 29 | 3.41 to 3.78 | 1.64 | 0.36 | 0.973 | Na 83% |
| 30 | 3.47 to 3.81 | 1.75 | 0.29 | 0.972 | Na 84% |
| 31 | 3.54 to 3.88 | 1.75 | 0.28 | 0.971 | Na 85% |
| 32 | 3.59 to 3.90 | 1.56 | 0.32 | 0.971 | Na 85% |
| 33 | 3.72 to 4.13 | 1.37 | 0.33 | 0.968 | Na 88% |
| 34 | 3.78 to 4.17 | 1.37 | 0.27 | 0.967 | Na 89% |
| 35 | 3.91 to 4.33 | 1.36 | 0.23 | 0.965 | Na 93% |
| 36 | 3.96 to 4.40 | 1.33 | 0.23 | 0.964 | Na 94% |
| 37 | 4.10 to 4.48 | 1.12 | 0.13 | 0.963 | Na 94% |
| 38 | 4.16 to 4.53 | 1.20 | 0.20 | 0.962 | Na 93% |
| 39 | 4.27 to 4.62 | 1.31 | 0.29 | 0.960 | Na 95% |
| 40 | 4.34 to 4.66 | 1.35 | 0.31 | 0.959 | Na 95% |
| 41 | 4.45 to 4.74 | 1.23 | 0.19 | 0.956 | Na 96% |
| 42 | 4.49 to 4.82 | 1.27 | 0.19 | 0.954 | Na 95% |
| 43 | 4.67 to 5.06 | 1.24 | 0.13 | 0.952 | Na 96% |
| 44 | 4.70 to 5.12 | 1.20 | 0.13 | 0.950 | Na 96% |
| 45 | 4.83 to 5.19 | 1.22 | 0.15 | 0.948 | Na 96% |
| 46 | 4.85 to 5.24 | 1.16 | 0.11 | 0.946 | Na 95% |
| 47 | 5.13 to 5.39 | 1.17 | 0.15 | 0.943 | Na 96% |
| 48 | 5.18 to 5.49 | 1.17 | 0.15 | 0.941 | Na 96% |
| 49 | 5.39 to 5.85 | 0.99 | 0.18 | 0.936 | Na 96% |
| 50 | 5.45 to 5.89 | 1.01 | 0.19 | 0.934 | Na 96% |
| 51 | 5.58 to 6.00 | 0.97 | 0.20 | 0.930 | Na 96% |
| 52 | 5.66 to 6.07 | 0.95 | 0.21 | 0.929 | Na 95% |
| 53 | 5.90 to 6.16 | 0.90 | 0.11 | 0.926 | Na 96% |
| 54 | 5.95 to 6.22 | 0.91 | 0.14 | 0.925 | Na 96% |
| 55 | 6.09 to 6.33 | 0.88 | 0.14 | 0.921 | Na 95% |
| 56 | 6.10 to 6.38 | 0.90 | 0.13 | 0.921 | Na 96% |
| 57 | 6.22 to 6.48 | 0.92 | 0.09 | 0.918 | Na 97% |
| 58 | 6.31 to 6.49 | 0.92 | 0.08 | 0.917 | Na 97% |
| 59 | 6.36 to 6.56 | 0.90 | 0.07 | 0.915 | Na 96% |
| 60 | 6.39 to 6.65 | 0.91 | 0.07 | 0.914 | Na 97% |
| 61 | 6.59 to 6.80 | 0.81 | 0.11 | 0.910 | Na 96% |
| 62 | 6.65 to 6.91 | 0.80 | 0.14 | 0.909 | Na 95% |
| 63 | 6.69 to 6.99 | 0.82 | 0.06 | 0.907 | Na 96% |
| 64 | 6.71 to 7.03 | 0.84 | 0.07 | 0.905 | Na 96% |
| 65 | 6.80 to 7.24 | 0.92 | 0.07 | 0.902 | Na 96% |
| 66 | 6.84 to 7.31 | 0.89 | 0.09 | 0.901 | Na 96% |
| 67 | 6.96 to 7.48 | 0.77 | 0.08 | 0.896 | Na 93% |
| 68 | 6.99 to 7.50 | 0.79 | 0.09 | 0.896 | Na 93% |
| 69 | 7.44 to 7.84 | 0.87 | 0.10 | 0.885 | Na 85% |
| 70 | 7.45 to 7.89 | 0.83 | 0.06 | 0.884 | Na 89% |
| 71 | 7.50 to 8.36 | 0.82 | 0.04 | 0.875 | Na 90% |
| 72 | 7.52 to 8.43 | 0.80 | 0.03 | 0.874 | Na 90% |
| 73 | 8.62 to 9.13 | 1.29 | 0.02 | 0.848 | O 66% |
| 74 | 8.64 to 9.26 | 1.29 | 0.02 | 0.846 | O 68% |
| 75 | 9.02 to 9.45 | 1.26 | 0.02 | 0.837 | O 76% |
| 76 | 9.08 to 9.50 | 1.23 | 0.04 | 0.834 | O 77% |
| 77 | 10.11 to 10.34 | 1.14 | 0.03 | 0.803 | O 81% |
| 78 | 10.14 to 10.39 | 1.14 | 0.04 | 0.803 | O 81% |
| 79 | 10.35 to 10.78 | 0.95 | 0.10 | 0.791 | O 84% |
| 80 | 10.42 to 10.83 | 0.94 | 0.09 | 0.789 | O 84% |
| 81 | 10.78 to 11.06 | 0.82 | 0.02 | 0.782 | O 83% |
| 82 | 10.82 to 11.15 | 0.82 | 0.04 | 0.779 | O 83% |
| 83 | 10.87 to 11.70 | 0.84 | 0.07 | 0.770 | O 82% |
| 84 | 10.91 to 11.77 | 0.84 | 0.07 | 0.766 | O 81% |

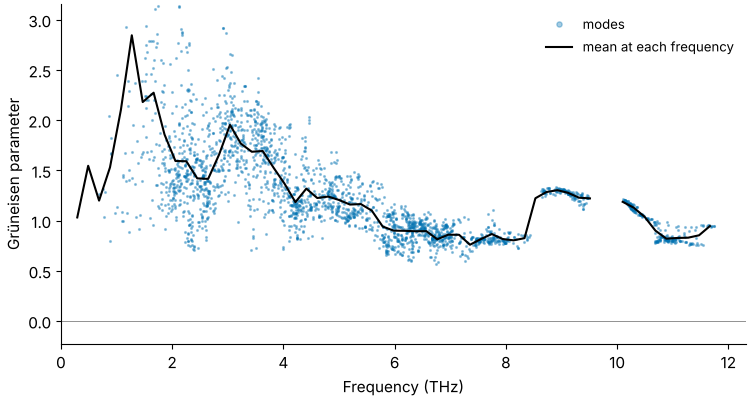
The volume Grüneisen parameters of 2,500 modes of S1 picked at random from the mesh, of which 20 lie outside the plot. A positive one softens as the crystal swells. Modes with a negative one hold 0.0% of the heat capacity at 300 K.

### Expansion to first order

Warming at a fixed cell builds up a thermal pressure, positive in compression, whose slope with temperature is Σ c·γᵢ/V over the modes, where c is a mode's heat capacity. Letting the cell yield turns that into α = S·Σ c·γ/V. At 300 K, Cv = 2.7956 k per atom and V = 21.410 Å³ per atom, so Cv/V = 1.8028 MPa/K.

| Direction | γ, weighted by heat capacity | Thermal pressure's slope (MPa/K) | α (10⁻⁶/K) |
| --- | --- | --- | --- |
| xx | 1.394 | 2.513 | 44.87 |
| yy | 1.287 | 2.321 | 22.54 |
| zz | 1.260 | 2.272 | 24.78 |
| yz | 0.000 | 0.000 | 0.00 |
| xz | 0.000 | 0.000 | 0.00 |
| xy | 0.000 | 0.000 | 0.00 |

The first three add up to a volume coefficient of 92.2×10⁻⁶/K, and the shears are engineering strains. The tensor's principal values are 22.5, 24.8, 44.9×10⁻⁶/K. Zero-point motion alone swells the static cell by 1.05% in volume. The heat capacity at constant pressure adds T·V·α·C·α, which is 0.1030 k per atom at 300 K.

| T (K) | γ = αBV/Cv | α along a (10⁻⁶/K) | along b | along c | α volume | Volume over the static one (%) | Cp (J/(K mol of atoms)) |
| --- | --- | --- | --- | --- | --- | --- | --- |
| 30 | 1.871 | 12.83 | 1.37 | 3.35 | 17.55 | 1.071 | 3.140 |
| 40 | 1.756 | 18.57 | 3.65 | 5.81 | 28.03 | 1.093 | 5.348 |
| 50 | 1.670 | 23.13 | 6.08 | 8.17 | 37.38 | 1.126 | 7.508 |
| 75 | 1.529 | 30.94 | 11.22 | 13.04 | 55.20 | 1.243 | 12.148 |
| 100 | 1.452 | 35.67 | 14.76 | 16.52 | 66.95 | 1.397 | 15.569 |
| 125 | 1.407 | 38.68 | 17.16 | 18.97 | 74.80 | 1.575 | 18.007 |
| 150 | 1.380 | 40.65 | 18.80 | 20.70 | 80.16 | 1.769 | 19.749 |
| 200 | 1.350 | 42.96 | 20.80 | 22.86 | 86.62 | 2.188 | 21.963 |
| 250 | 1.335 | 44.16 | 21.89 | 24.06 | 90.12 | 2.630 | 23.259 |
| 300 | 1.326 | 44.87 | 22.54 | 24.78 | 92.18 | 3.087 | 24.100 |
| 350 | 1.321 | 45.30 | 22.95 | 25.24 | 93.49 | 3.551 | 24.695 |
| 400 | 1.317 | 45.60 | 23.22 | 25.55 | 94.37 | 4.021 | 25.149 |
| 450 | 1.315 | 45.80 | 23.42 | 25.77 | 94.98 | 4.494 | 25.516 |
| 500 | 1.313 | 45.95 | 23.56 | 25.93 | 95.43 | 4.970 | 25.827 |
| 600 | 1.311 | 46.14 | 23.74 | 26.14 | 96.02 | 5.928 | 26.348 |

Under 30 K the mesh is too coarse for the few modes that count. By 700 K the strain from warming has passed 1.7% in the mean or 3% in one direction, and a theory of first order gives no value.

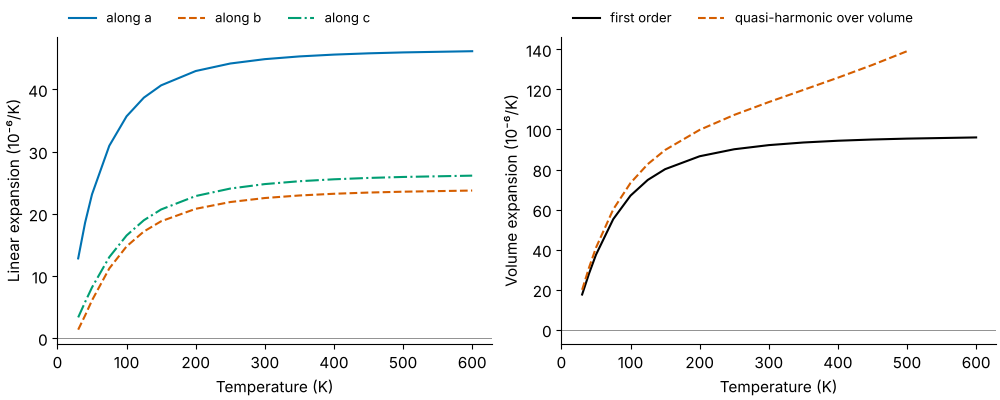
The coefficients of thermal expansion of S1, along the conventional cell's axes to first order (left) and of its volume (right). The first-order curves end before the strain from warming passes 1.7% in the mean or 3% in one direction. The quasi-harmonic curve ends where its least free energy leaves the volumes in the fit, or at 1,000 K.

### The quasi-harmonic approximation over volume

At each of these volumes the cell's shape and the atoms were relaxed in the static potential, and the phonons were calculated again. Energies are in meV per atom, the static one being measured from the static minimum.

| Change (%) | Volume (Å³/atom) | Static energy | Static pressure (GPa) | Lowest mode (THz) | Mean (THz) | Phonons' free energy at 0 K | 300 K | 600 K | 900 K | In the fit |
| --- | --- | --- | --- | --- | --- | --- | --- | --- | --- | --- |
| −3.5 | 20.660 | 2.27 | 1.001 | 0.29 | 5.444 | 33.77 | −18.40 | −148.86 | −318.90 | yes |
| −2.0 | 20.982 | 0.72 | 0.549 | 0.28 | 5.358 | 33.24 | −19.85 | −151.63 | −323.02 | yes |
| −1.0 | 21.196 | 0.18 | 0.266 | 0.28 | 5.297 | 32.86 | −20.95 | −153.74 | −326.15 | yes |
| 0.0 | 21.410 | 0.00 | 0.000 | 0.28 | 5.237 | 32.49 | −22.03 | −155.81 | −329.24 | yes |
| 1.0 | 21.624 | 0.17 | −0.252 | 0.27 | 5.181 | 32.14 | −23.04 | −157.74 | −332.11 | yes |
| 2.0 | 21.838 | 0.67 | −0.491 | 0.27 | 5.124 | 31.79 | −24.12 | −159.82 | −335.21 | yes |
| 3.5 | 22.159 | 1.99 | −0.819 | 0.26 | 5.035 | 31.23 | −25.89 | −163.23 | −340.30 | yes |
| 5.0 | 22.480 | 3.93 | −1.119 | 0.26 | 4.954 | 30.73 | −27.50 | −166.36 | −344.95 | yes |
| 7.0 | 22.909 | 7.42 | −1.483 | 0.25 | 4.856 | 30.13 | −29.50 | −170.21 | −350.70 | yes |
| 9.5 | 23.444 | 13.07 | −1.891 | 0.31i | 4.732 | 29.36 | −31.99 | −174.96 | −357.71 | no |

Modes that are imaginary or under 0.1 THz are left out of the sums, and take their entropy with them. So the fit uses the longest run of volumes round the static one in which a real lowest mode keeps a third of its frequency, the share that is left out changes by under 0.05%, the cell relaxed, and the results lie on smooth curves.

The static energy is fitted by a third-order Birch–Murnaghan curve, which gives the calculated pressures within 0.01 GPa, and the phonons' free energy by a parabola, which misses it at 300 K by at most 0.104 meV per atom. Their sum F is least at the equilibrium volume. There B = V·∂²F/∂V², α = (∂s/∂V)/B with s the entropy, and Cp = Cv + T·V·B·α².

| T (K) | Volume (Å³/atom) | B (GPa) | α volume (10⁻⁶/K) | The same to first order | Cp (J/(K mol of atoms)) |
| --- | --- | --- | --- | --- | --- |
| 0 | 21.6356 | 25.0 | 0.0 | 0.0 | 0.000 |
| 50 | 21.6530 | 24.8 | 40.9 | 37.4 | 7.676 |
| 75 | 21.6805 | 24.6 | 60.1 | 55.2 | 12.337 |
| 100 | 21.7171 | 24.3 | 73.3 | 66.9 | 15.767 |
| 125 | 21.7598 | 24.0 | 82.7 | 74.8 | 18.210 |
| 150 | 21.8070 | 23.6 | 89.7 | 80.2 | 19.959 |
| 200 | 21.9104 | 22.9 | 99.8 | 86.6 | 22.200 |
| 250 | 22.0245 | 22.2 | 107.3 | 90.1 | 23.545 |
| 300 | 22.1464 | 21.5 | 113.7 | 92.2 | 24.460 |
| 350 | 22.2763 | 20.7 | 119.8 | 93.5 | 25.158 |
| 400 | 22.4134 | 20.0 | 125.9 | 94.4 | 25.745 |
| 450 | 22.5584 | 19.2 | 132.2 | 95.0 | 26.282 |
| 500 | 22.7118 | 18.4 | 139.1 | 95.4 | 26.804 |

By 600 K the least free energy has left the volumes in the fit, and no value is given.

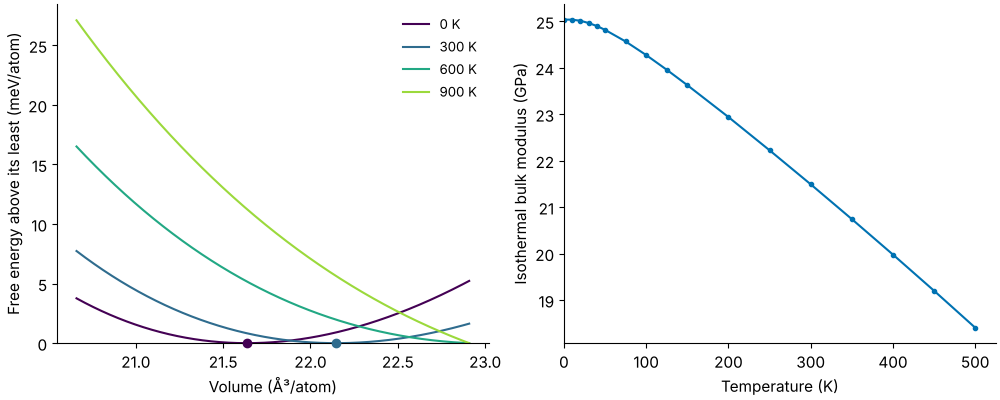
The fitted quasi-harmonic free energy of S1 against volume, each curve measured from its own lowest value, with a dot on each minimum that lies inside the range (left). The bulk modulus is the curvature at the minimum (right).

### Error bars

The first-order calculation was repeated with a supercell of 168 atoms, a mesh of 8×8×4 and strains of ±1.0%. Its lowest mode is 0.40 THz. At 300 K the two runs give the following.

| Run | α along a (10⁻⁶/K) | along b | along c | α volume | γ = αBV/Cv | Static B (GPa) | Cp (J/(K mol of atoms)) | Entropy (J/(K mol of atoms)) |
| --- | --- | --- | --- | --- | --- | --- | --- | --- |
| Main | 44.87 | 22.54 | 24.78 | 92.18 | 1.33 | 25.93 | 24.10 | 33.82 |
| Repeated | 43.28 | 23.70 | 26.08 | 93.07 | 1.34 | 25.98 | 24.12 | 33.83 |

The fit over volume was repeated without an outer volume.

| Fit | B (GPa) | α volume (10⁻⁶/K) |
| --- | --- | --- |
| All volumes | 21.49 | 113.68 |
| Without the smallest | 22.11 | 110.23 |
| Without the largest | 20.30 | 126.23 |

The potential was tested against r²SCAN+rVV10 in a cell of 28 atoms of S1, at rest and with every atom moved at random by about 0.06 Å along each axis, one way and then the opposite way. The part of the forces that changes sign is harmonic, and the part that keeps its sign is anharmonic.

| Part | DFT's rms force (eV/Å) | The potential's over DFT's, by least squares | Rms miss |
| --- | --- | --- | --- |
| Harmonic | 0.2107 | 0.98 | 4% |
| Anharmonic | 0.0314 | 0.93 | 12% |

Scaling each set of constants to match DFT gives a further row. The expansion goes as the cubic constants over the square of the harmonic ones, γ as their plain ratio, B as the harmonic ones, and the entropy as −1.5R times their logarithm.

| Value | Source | Arithmetic | Change |
| --- | --- | --- | --- |
| Volume expansion, first order (10⁻⁶/K) | supercell, mesh and strain | 93.07 − 92.18 | 0.89 |
| Volume expansion, first order (10⁻⁶/K) | the two theories | 113.68 − 92.18 | 21.50 |
| Volume expansion, first order (10⁻⁶/K) | the potential against DFT | 92.18 × (0.98²/0.93 − 1) | 3.01 |
| Volume expansion, quasi-harmonic over volume (10⁻⁶/K) | the two theories | 92.18 − 113.68 | −21.50 |
| Volume expansion, quasi-harmonic over volume (10⁻⁶/K) | the fit's range | 126.23 − 113.68 | 12.55 |
| Volume expansion, quasi-harmonic over volume (10⁻⁶/K) | the potential against DFT | 113.68 × (0.98²/0.93 − 1) | 3.72 |
| Grüneisen parameter, αBV/Cv | supercell, mesh and strain | 1.34 − 1.33 | 0.01 |
| Grüneisen parameter, αBV/Cv | the two theories | 21.50 × 0.0144, which is BV/Cv in 10⁶ K | 0.31 |
| Grüneisen parameter, αBV/Cv | the potential against DFT | 1.33 × (0.98/0.93 − 1) | 0.07 |
| Cp (J/(K mol of atoms)) | supercell, mesh and strain | 24.12 − 24.10 | 0.02 |
| Cp (J/(K mol of atoms)) | the expansion's bar | 2 × 21.73/92.18 × 0.86, which is Cp − Cv | 0.41 |
| Vibrational entropy (J/(K mol of atoms)) | supercell, mesh and strain | 33.83 − 33.82 | 0.01 |
| Vibrational entropy (J/(K mol of atoms)) | the potential against DFT | 1.5R × ln 0.98 | −0.25 |
| Static bulk modulus (GPa) | supercell, mesh and strain | 25.98 − 25.93 | 0.05 |
| Static bulk modulus (GPa) | the potential against DFT | 25.93 × (1/0.98 − 1) | 0.53 |
| Bulk modulus, quasi-harmonic over volume (GPa) | the fit's range | 20.30 − 21.49 | −1.19 |
| Bulk modulus, quasi-harmonic over volume (GPa) | the potential against DFT | 21.49 × (1/0.98 − 1) | 0.44 |

A value's bar is the root of the sum of the squares of its changes, and at least one in the last place that is printed.

## The polymorph's values

| At 300 K | Value | Error bar | The bar covers |
| --- | --- | --- | --- |
| Volume expansion, first order (10⁻⁶/K) | 92.2 | ±21.7 | supercell, mesh and strain; the two theories; the potential against DFT |
| Volume expansion, quasi-harmonic over volume (10⁻⁶/K) | 113.7 | ±25.2 | the two theories; the fit's range; the potential against DFT |
| Grüneisen parameter, αBV/Cv | 1.33 | ±0.32 | supercell, mesh and strain; the two theories; the potential against DFT |
| Cp (J/(K mol of atoms)) | 24.10 | ±0.41 | supercell, mesh and strain; the expansion's bar |
| Vibrational entropy (J/(K mol of atoms)) | 33.82 | ±0.25 | supercell, mesh and strain; the potential against DFT |
| Static bulk modulus (GPa) | 25.9 | ±0.5 | supercell, mesh and strain; the potential against DFT |
| Bulk modulus, quasi-harmonic over volume (GPa) | 21.5 | ±1.3 | the fit's range; the potential against DFT |
| Cp (J/(g K)) | 0.668 | ±0.011 | supercell, mesh and strain; the expansion's bar |
| Debye temperature of the hot limit, from the mean square frequency (K) | 365 | not calculated | nothing |

The linear expansion of S1 at 300 K, to first order and in 10⁻⁶/K, is:

| Run | Along a | Along b | Along c | Least principal value | Middle | Greatest |
| --- | --- | --- | --- | --- | --- | --- |
| Main | 44.9 | 22.5 | 24.8 | 22.5 | 24.8 | 44.9 |
| Repeated with other settings | 43.3 | 23.7 | 26.1 | 23.7 | 26.1 | 43.3 |

As a test, six supercells were drawn from the harmonic phonons' own distribution of displacements, with zero-point motion. This is the rms force that the harmonic constants miss in them, as a share of the whole, at the first of 100, 300 and 600 K where it passes 40%. A large share need not shift an element's mean frequency much.

| T (K) | All atoms of S1 | O | Na | Sb |
| --- | --- | --- | --- | --- |
| 600 | 47% | 51% | 46% | 42% |

No bar covers anharmonicity beyond the quasi-harmonic level or the functional's error. The test against DFT enters only as overall ratios of the forces in a fixed cell, and strains nothing, so the potential's error can be far over these bars, most of all in the bulk modulus. In S1 47% of the rms force at 600 K isn't harmonic, so its values at that temperature and above are rough. No separate long-range electric term is added to the phonons, so the splitting of longitudinal from transverse optical modes is missing at Γ and rough near it. Values above room temperature assume that the phase survives.


The route over volume fits a parabola to the phonons' free energy and entropy. On the same volumes, other polynomials give:
| T (K) | Fit | Volume expansion (10⁻⁶/K) | Bulk modulus (GPa) |
| --- | --- | --- | --- |
| 400 | Parabola, as above | 125.9 | 20.0 |
| 400 | Cubic | 105.5 | 23.6 |
| 400 | Quartic | 100.9 | 25.1 |
So these quasi-harmonic values hang on the fit's order, which no bar covers. The higher orders also follow the noise more, so they
  don't replace the parabola's.